# Bound pairs of defects: TaTi4NbVPS16Cl4, polymorph F1

The nominal charges in TaTi4NbVPS16Cl4 are Ta +5, Ti +4, Nb +5, V +5, P +5, S -2 and Cl -1.

Defects of opposite charge attract, and two antisites that undo each other can sit side by side. So the cheapest neutral exchanges or pairs of vacancies were put in one cell and relaxed, the first on its chosen site and the second on the nearest site of its kind. A vacancy near its own interstitial wasn't tried. Such a pair may heal, but where it doesn't it can be much cheaper than the two apart. Such a cell is neutral, but its dipole still meets its images. That is taken away as for two point charges, of the size that the two have when apart, in the static permittivity, and half of it joins the error bar, taken at their nominal charges if those are larger.

The supercell of 56 atoms, the settings of VASP's r²SCAN+rVV10+U, the formation energy and the crystal's chemical potentials are those of the native point defects. There the perfect cell's energy was −654.6680 eV, and the band edges gave E_v = 4.923 eV and a gap of 0.38 eV.

## The Nb-on-Ta antisite with the Ta-on-Nb antisite

The two sites are 4.08 Å apart in the perfect crystal. VASP printed this energy after each step of the relaxation, in eV, and then these last iterations.

```
   1 F= -.65439979E+03 E0= -.65439979E+03  d E =-.295567E-13  mag=     0.0000
   1 F= -.65452314E+03 E0= -.65452314E+03  d E =-.654523E+03  mag=    -0.0000
   2 F= -.65455705E+03 E0= -.65455705E+03  d E =-.654557E+03  mag=    -0.0000
   3 F= -.65456016E+03 E0= -.65456016E+03  d E =-.654560E+03  mag=    -0.0000
   4 F= -.65456223E+03 E0= -.65456223E+03  d E =-.654562E+03  mag=    -0.0000
   5 F= -.65456201E+03 E0= -.65456201E+03  d E =-.654562E+03  mag=    -0.0000
   6 F= -.65456438E+03 E0= -.65456438E+03  d E =-.654564E+03  mag=    -0.0000
   7 F= -.65456460E+03 E0= -.65456460E+03  d E =-.654565E+03  mag=    -0.0000
   8 F= -.65456412E+03 E0= -.65456412E+03  d E =-.654564E+03  mag=    -0.0000
   9 F= -.65456490E+03 E0= -.65456490E+03  d E =-.654565E+03  mag=    -0.0000
   1 F= -.65456479E+03 E0= -.65456479E+03  d E =-.482592E-37  mag=    -0.0000

       N       E                     dE             d eps       ncg     rms          rms(c)
...
DAV:   4    -0.654563396999E+03    0.15499E-01   -0.10850E-01  1112   0.106E+00    0.558E-01
DAV:   5    -0.654565721594E+03   -0.23246E-02   -0.26339E-02  1200   0.453E-01    0.480E-01
DAV:   6    -0.654565358554E+03    0.36304E-03   -0.15079E-03  1144   0.119E-01    0.390E-01
DAV:   7    -0.654564643948E+03    0.71461E-03   -0.35357E-03  1072   0.162E-01    0.226E-01
DAV:   8    -0.654564845853E+03   -0.20191E-03   -0.30711E-03  1000   0.120E-01    0.122E-01
DAV:   9    -0.654564788786E+03    0.57067E-04   -0.14388E-04   504   0.548E-02
   1 F= -.65456479E+03 E0= -.65456479E+03  d E =-.482592E-37  mag=    -0.0000

  free  energy   TOTEN  =      -654.56478879 eV
  energy  without entropy=     -654.56478879  energy(sigma->0) =     -654.56478879
```

With the other k-point the same atoms gave this.

```
   1 F= -.65450904E+03 E0= -.65450904E+03  d E =-.106604E-11  mag=     0.0000
```

Among the native defects, the two relaxed states gave these values.

| State | E_defect − E_perfect (eV) | Far atoms' constant (V) | E_corr (eV) | E_f against the pure elements, at E_F = 0 (eV) |
|---|---|---|---|---|
| Nb-on-Ta antisite at 0 | 23.847 | 0.000 | 0.000 | −0.03 |
| Ta-on-Nb antisite at 0 | −23.741 | 0.000 | 0.000 | 0.14 |

The pair's cell lies −654.5648 − (−654.6680) = 0.103 eV from the perfect one, and its largest force ended at 0.018 eV/Å. The relaxation and the second sampling of k took 14 min of wall time on 16 CPU cores. Far apart the two are cheapest at charges 0 and 0, where they cost (23.847) + (0.000) + (−23.741) + (0.000) = 0.106 eV, counting each one's difference and its correction. Their binding energy is 0.106 − (0.103) = 0.00 ± 0.01 eV, where a positive value means that they attract. The error bar covers the k-points, the corrections and the three relaxations, and leaves out strain between images and the functional. An exchange adds and removes nothing, so the pair costs 0.10 eV under any conditions.

## The Ta-on-Ti antisite with the Ti-on-Ta antisite

The two sites are 4.10 Å apart in the perfect crystal. VASP printed this energy after each step of the relaxation, in eV, and then these last iterations.

```
   1 F= -.65429069E+03 E0= -.65429069E+03  d E =-.280751E-16  mag=     0.0001
   1 F= -.65440379E+03 E0= -.65440379E+03  d E =-.654404E+03  mag=    -0.0000
   2 F= -.65445939E+03 E0= -.65445939E+03  d E =-.654459E+03  mag=    -0.0000
   3 F= -.65446344E+03 E0= -.65446344E+03  d E =-.654463E+03  mag=    -0.0000
   4 F= -.65446759E+03 E0= -.65446759E+03  d E =-.654468E+03  mag=    -0.0000
   5 F= -.65446881E+03 E0= -.65446881E+03  d E =-.654469E+03  mag=    -0.0000
   6 F= -.65446976E+03 E0= -.65446976E+03  d E =-.654470E+03  mag=    -0.0000
   7 F= -.65447084E+03 E0= -.65447084E+03  d E =-.654471E+03  mag=    -0.0000
   8 F= -.65446995E+03 E0= -.65446995E+03  d E =-.654470E+03  mag=    -0.0000
   9 F= -.65447360E+03 E0= -.65447360E+03  d E =-.654474E+03  mag=    -0.0000
  10 F= -.65447680E+03 E0= -.65447680E+03  d E =-.654477E+03  mag=    -0.0000
  11 F= -.65446481E+03 E0= -.65446481E+03  d E =-.654465E+03  mag=    -0.0000
  12 F= -.65448000E+03 E0= -.65448000E+03  d E =-.654480E+03  mag=    -0.0000
  13 F= -.65448100E+03 E0= -.65448100E+03  d E =-.654481E+03  mag=    -0.0000
  14 F= -.65447547E+03 E0= -.65447547E+03  d E =-.654475E+03  mag=    -0.0000
  15 F= -.65448198E+03 E0= -.65448198E+03  d E =-.654482E+03  mag=    -0.0000
   1 F= -.65448219E+03 E0= -.65448219E+03  d E =-.220613E-18  mag=    -0.0000

       N       E                     dE             d eps       ncg     rms          rms(c)
...
DAV:   4    -0.654481084953E+03    0.11920E-01   -0.72607E-02  1184   0.896E-01    0.450E-01
DAV:   5    -0.654482683810E+03   -0.15989E-02   -0.18098E-02  1160   0.374E-01    0.382E-01
DAV:   6    -0.654482536043E+03    0.14777E-03   -0.12160E-03  1112   0.113E-01    0.306E-01
DAV:   7    -0.654482144030E+03    0.39201E-03   -0.13387E-03  1040   0.115E-01    0.190E-01
DAV:   8    -0.654482216563E+03   -0.72533E-04   -0.19138E-03   984   0.903E-02    0.780E-02
DAV:   9    -0.654482194945E+03    0.21619E-04   -0.11695E-04   480   0.474E-02
   1 F= -.65448219E+03 E0= -.65448219E+03  d E =-.220613E-18  mag=    -0.0000

  free  energy   TOTEN  =      -654.48219494 eV
  energy  without entropy=     -654.48219494  energy(sigma->0) =     -654.48219494
```

With the other k-point the same atoms gave this.

```
   1 F= -.65440733E+03 E0= -.65440733E+03  d E =-.216965E-25  mag=     0.0000
```

Among the native defects, the two relaxed states gave these values.

| State | E_defect − E_perfect (eV) | Far atoms' constant (V) | E_corr (eV) | E_f against the pure elements, at E_F = 0 (eV) |
|---|---|---|---|---|
| Ta-on-Ti antisite at 0 | −34.566 | 0.000 | 0.000 | 1.15 |
| Ti-on-Ta antisite at 0 | 34.692 | 0.000 | 0.000 | −1.02 |

The pair's cell lies −654.4822 − (−654.6680) = 0.186 eV from the perfect one, and its largest force ended at 0.034 eV/Å. The relaxation and the second sampling of k took 19 min of wall time on 16 CPU cores. Far apart the two are cheapest at charges 0 and 0, where they cost (−34.566) + (0.000) + (34.692) + (0.000) = 0.127 eV, counting each one's difference and its correction. Their binding energy is 0.127 − (0.186) = −0.06 ± 0.44 eV, where a positive value means that they attract. The error bar covers the k-points, the corrections and the three relaxations, and leaves out strain between images and the functional. An exchange adds and removes nothing, so the pair costs 0.19 eV under any conditions.

## The Nb-on-Ti antisite with the Ti-on-Nb antisite

The two sites are 3.57 Å apart in the perfect crystal. VASP printed this energy after each step of the relaxation, in eV, and then these last iterations.

```
   1 F= -.65395372E+03 E0= -.65395372E+03  d E =-.105349E-11  mag=     0.0000
   1 F= -.65425946E+03 E0= -.65425946E+03  d E =-.654259E+03  mag=     0.0002
   2 F= -.65438792E+03 E0= -.65438792E+03  d E =-.654388E+03  mag=    -0.0002
   3 F= -.65439926E+03 E0= -.65439926E+03  d E =-.654399E+03  mag=     0.0001
   4 F= -.65440326E+03 E0= -.65440326E+03  d E =-.654403E+03  mag=    -0.0001
   5 F= -.65440396E+03 E0= -.65440396E+03  d E =-.654404E+03  mag=    -0.0002
   6 F= -.65440177E+03 E0= -.65440177E+03  d E =-.654402E+03  mag=    -0.0001
   7 F= -.65440405E+03 E0= -.65440405E+03  d E =-.654404E+03  mag=    -0.0001
   1 F= -.65440424E+03 E0= -.65440424E+03  d E =-.831586E-49  mag=     0.0000
   1 F= -.65410482E+03 E0= -.65410482E+03  d E =-.121801E-21  mag=     0.0000
   1 F= -.65437093E+03 E0= -.65437093E+03  d E =-.351894E-36  mag=    -2.0003
   1 F= -.65437145E+03 E0= -.65437145E+03  d E =-.386405E-34  mag=    -2.0000
   1 F= -.65437219E+03 E0= -.65437219E+03  d E =-.157195E-32  mag=    -2.0000
   1 F= -.65437171E+03 E0= -.65437171E+03  d E =-.131393E-32  mag=    -2.0000
   1 F= -.65440412E+03 E0= -.65440412E+03  d E =-.153620E-38  mag=     0.0000

       N       E                     dE             d eps       ncg     rms          rms(c)
...
DAV:  14    -0.654393199130E+03   -0.10334E-01   -0.21475E-01  1200   0.995E-01    0.117E+00
DAV:  15    -0.654399931873E+03   -0.67327E-02   -0.51983E-02  1232   0.500E-01    0.653E-01
DAV:  16    -0.654401349201E+03   -0.14173E-02   -0.65017E-03  1272   0.205E-01    0.487E-01
DAV:  17    -0.654403292294E+03   -0.19431E-02   -0.40938E-03  1176   0.134E-01    0.273E-01
DAV:  18    -0.654404061982E+03   -0.76969E-03   -0.22451E-03  1160   0.107E-01    0.949E-02
DAV:  19    -0.654404117686E+03   -0.55704E-04   -0.17013E-04   528   0.483E-02
   1 F= -.65440412E+03 E0= -.65440412E+03  d E =-.153620E-38  mag=     0.0000

  free  energy   TOTEN  =      -654.40411769 eV
  energy  without entropy=     -654.40411769  energy(sigma->0) =     -654.40411769
```

With the other k-point the same atoms gave this.

```
   1 F= -.65434861E+03 E0= -.65434861E+03  d E =-.249925E-37  mag=     0.0000
```

Among the native defects, the two relaxed states gave these values.

| State | E_defect − E_perfect (eV) | Far atoms' constant (V) | E_corr (eV) | E_f against the pure elements, at E_F = 0 (eV) |
|---|---|---|---|---|
| Nb-on-Ti antisite at 0 | −10.722 | 0.000 | 0.000 | 1.11 |
| Ti-on-Nb antisite at 0 | 11.100 | 0.000 | 0.000 | −0.74 |

The pair's cell lies −654.4041 − (−654.6680) = 0.264 eV from the perfect one, and its largest force ended at 0.021 eV/Å. The last 1 of those steps, a run of their own, and the second sampling of k took 5 min of wall time on 16 CPU cores. Far apart the two are cheapest at charges 0 and 0, where they cost (−10.722) + (0.000) + (11.100) + (0.000) = 0.377 eV, counting each one's difference and its correction. Their binding energy is 0.377 − (0.264) = 0.11 ± 0.02 eV, where a positive value means that they attract. The error bar covers the k-points, the corrections and the three relaxations, and leaves out strain between images and the functional. An exchange adds and removes nothing, so the pair costs 0.26 eV under any conditions.

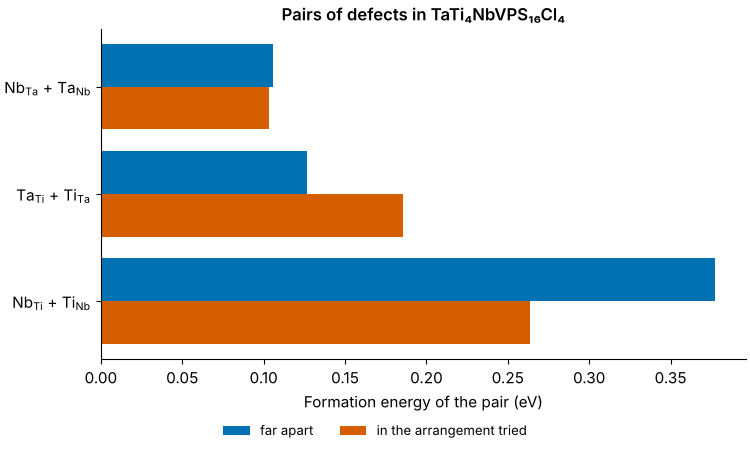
Each neutral pair's formation energy with its two defects far apart, and with the second on the nearest site of its kind to the first one's chosen site, which needn't be the closest pair in the crystal. The difference is their binding energy. A subscript is the site.

One arrangement of each pair was tried: the first defect on its chosen site, and the second on the nearest to that, which needn't be its own best. Another may bind more strongly.
